# Charges and bonding: La2Cr5O18, polymorph S2

The nominal charges in La2Cr5O18 are La +3, Cr +6 and O -2.

It is one ordered structure, in space group Cm.

Bader's analysis divides space at the surfaces across which the electron density has no gradient, so that each nucleus has a basin. The basins were found in the density of all electrons, rebuilt from the projector-augmented waves, with the weights of Yu and Trinkle in critic2. The smooth valence density was then added up in them, since a grid can't resolve the cusps at the nuclei.

The cell has 25 atoms, and these vectors in Å, which fix the axes x, y and z and all fractional coordinates: a₁ = (-1.9547, 0.0000, 4.7351); a₂ = (6.3965, -6.2281, 0.0073); a₃ = (6.3965, 6.2281, 0.0073). The density is that of r²SCAN+rVV10 in VASP at 600 eV, on a 5×3×3 mesh of k-points, and is tabulated on a grid of 80×128×128 points.

```
       N       E                     dE             d eps       ncg     rms          rms(c)
DAV:   1    -0.317830190612E+03   -0.31783E+03   -0.35287E+01  6016   0.156E+02    0.296E+01
DAV:   2    -0.322743730172E+03   -0.49135E+01   -0.87071E+01  6720   0.226E+02    0.460E+01
DAV:   3    -0.301074990862E+03    0.21669E+02   -0.36035E+01  5344   0.201E+02    0.660E+00
DAV:   4    -0.301486801641E+03   -0.41181E+00   -0.94983E+00  7936   0.454E+01    0.503E+00
DAV:   5    -0.301485644745E+03    0.11569E-02   -0.18261E+00  7936   0.130E+01    0.423E+00
DAV:   6    -0.301513910258E+03   -0.28266E-01   -0.44435E-01  7936   0.867E+00    0.418E+00
DAV:   7    -0.301616223494E+03   -0.10231E+00   -0.20431E-01  7888   0.455E+00    0.513E+00
DAV:   8    -0.301603467622E+03    0.12756E-01   -0.16283E-01  7680   0.740E+00    0.443E+00
DAV:   9    -0.302619427365E+03   -0.10160E+01   -0.22231E+00  7904   0.151E+01    0.126E+01
DAV:  10    -0.301719027325E+03    0.90040E+00   -0.10907E+00  7936   0.164E+01    0.653E+00
DAV:  11    -0.301381511093E+03    0.33752E+00   -0.11014E+00  7936   0.892E+00    0.317E+00
DAV:  12    -0.301305843626E+03    0.75667E-01   -0.21303E-01  7296   0.766E+00    0.189E+00
DAV:  13    -0.301306615316E+03   -0.77169E-03   -0.66684E-01  7936   0.687E+00    0.136E+00
DAV:  14    -0.301342872345E+03   -0.36257E-01   -0.19084E-01  7936   0.544E+00    0.211E+00
DAV:  15    -0.301411285599E+03   -0.68413E-01   -0.18716E-01  7936   0.421E+00    0.302E+00
DAV:  16    -0.301487955716E+03   -0.76670E-01   -0.15886E-01  7872   0.416E+00    0.417E+00
DAV:  17    -0.301486735688E+03    0.12200E-02   -0.39876E-02  7832   0.252E+00    0.415E+00
DAV:  18    -0.301458944593E+03    0.27791E-01   -0.94603E-03  7912   0.135E+00    0.409E+00
DAV:  19    -0.301350366429E+03    0.10858E+00   -0.11909E-01  7536   0.378E+00    0.285E+00
DAV:  20    -0.301291383957E+03    0.58982E-01   -0.38743E-01  7384   0.664E+00    0.855E-01
DAV:  21    -0.301318745087E+03   -0.27361E-01   -0.23474E-01  7936   0.363E+00    0.195E+00
DAV:  22    -0.301318803715E+03   -0.58628E-04   -0.36623E-02  7888   0.271E+00    0.178E+00
DAV:  23    -0.301310575555E+03    0.82282E-02   -0.11035E-02  7824   0.131E+00    0.121E+00
DAV:  24    -0.301304594094E+03    0.59815E-02   -0.40993E-02  7764   0.197E+00    0.123E-01
DAV:  25    -0.301306084775E+03   -0.14907E-02   -0.12287E-02  7828   0.125E+00    0.689E-01
DAV:  26    -0.301306007496E+03    0.77278E-04   -0.23851E-03  7712   0.717E-01    0.512E-01
DAV:  27    -0.301305377843E+03    0.62965E-03   -0.27667E-03  6980   0.707E-01    0.233E-01
DAV:  28    -0.301305398438E+03   -0.20595E-04   -0.62050E-04  7128   0.327E-01    0.139E-01
DAV:  29    -0.301305512797E+03   -0.11436E-03   -0.36855E-04  6360   0.292E-01    0.158E-01
DAV:  30    -0.301305456321E+03    0.56475E-04   -0.10646E-04  5988   0.174E-01    0.150E-01
DAV:  31    -0.301305400191E+03    0.56131E-04   -0.60810E-05  4888   0.117E-01    0.150E-01
DAV:  32    -0.301305387255E+03    0.12936E-04   -0.75042E-05  4444   0.945E-02    0.933E-02
DAV:  33    -0.301305378597E+03    0.86574E-05   -0.40609E-05  4016   0.778E-02    0.389E-02
DAV:  34    -0.301305376966E+03    0.16308E-05   -0.10937E-05  3240   0.804E-02
   1 F= -.30130538E+03 E0= -.30130538E+03  d E =-.282664E-30
```

This is critic2's table, with the atoms in order of atomic number. Volumes are in bohr³, each of 0.14818 Å³. The last column has the valence electrons in each basin, and the columns cp, ncp and mult, which label the sites, aren't used. Nor are Pop and Lap, the sums of the whole density and its Laplacian, which the cusps spoil.

```
* Integrated atomic properties
# Integrable properties 1 to 4
# Id   cp   ncp   Name  Z   mult     Volume            Pop             Lap          electrons
  1    1    1      O    8   --   1.26700107E+02  8.79985414E+00 -1.45823345E+00  6.84367953E+00
  2    2    2      O    8   --   1.00733856E+02  8.85431859E+00  9.31636073E-01  6.82056344E+00
  3    3    3      O    8   --   1.19520574E+02  9.01112885E+00 -9.39166886E+00  6.96799443E+00
  4    4    4      O    8   --   1.21815760E+02  8.83348105E+00 -5.78717918E-01  6.83283465E+00
  5    5    4      O    8   --   1.21815760E+02  8.83348105E+00 -5.78717915E-01  6.83283465E+00
  6    6    2      O    8   --   1.00733856E+02  8.85431859E+00  9.31636074E-01  6.82056344E+00
  7    7    5      O    8   --   1.16099817E+02  8.80788416E+00  7.27095442E-01  6.83975124E+00
  8    8    6      O    8   --   1.17749922E+02  8.77233414E+00 -9.19984427E-01  6.69136218E+00
  9    9    7      O    8   --   1.05958168E+02  8.80772422E+00  7.29700046E+00  6.80615186E+00
  10   10   8      O    8   --   1.04470133E+02  8.92644591E+00 -1.10708791E+01  6.81425008E+00
  11   11   7      O    8   --   1.05958168E+02  8.80772422E+00  7.29700046E+00  6.80615186E+00
  12   12   8      O    8   --   1.04470133E+02  8.92644591E+00 -1.10708791E+01  6.81425008E+00
  13   13   3      O    8   --   1.19520574E+02  9.01112885E+00 -9.39166887E+00  6.96799443E+00
  14   14   9      O    8   --   1.32203497E+02  8.88903258E+00  2.12131987E-01  6.93197942E+00
  15   15   1      O    8   --   1.26700107E+02  8.79985414E+00 -1.45823346E+00  6.84367953E+00
  16   16   5      O    8   --   1.16099817E+02  8.80788416E+00  7.27095442E-01  6.83975124E+00
  17   17   10     O    8   --   1.13521653E+02  9.00824734E+00  2.44472495E-01  6.92340257E+00
  18   18   11     O    8   --   9.92273254E+01  9.08831852E+00  1.86444058E+00  7.03363306E+00
  19   19   12     Cr   24  --   5.18870039E+01  2.10422316E+01  1.36494892E+00  1.18387479E+01
  20   20   13     Cr   24  --   5.01390202E+01  2.16009118E+01 -3.71224968E+00  1.18292379E+01
  21   21   12     Cr   24  --   5.18870039E+01  2.10422316E+01  1.36494892E+00  1.18387479E+01
  22   22   13     Cr   24  --   5.01390202E+01  2.16009118E+01 -3.71224968E+00  1.18292379E+01
  23   23   14     Cr   24  --   5.04436888E+01  2.16819124E+01 -1.70286561E+00  1.18820449E+01
  24   24   15     La   57  --   1.19703364E+02  1.04445592E+02  1.60419707E+01  8.67557997E+00
  25   25   15     La   57  --   1.19703364E+02  1.04445592E+02  1.60419707E+01  8.67557997E+00
------------------------------------------------------------------------------------------------
  Sum                            2.54720169E+03  4.75698989E+02  3.64828168E-11  2.00000004E+02
```

critic2 took 5.1 s, reading the grids included, with 16 threads (AMD EPYC).

The basins hold 200.000 of the cell's 200 valence electrons, and fill 377.46 of its 377.46 Å³. An atom's charge is the valence count that the calculation gives it, less the electrons N in its basin. Its radius is that of a sphere of the basin's volume.

| Site | Atoms | Fractional position | Valence | N | Charge (e) | Volume (Å³) | Radius (Å) |
| --- | --- | --- | --- | --- | --- | --- | --- |
| La | 2 | 0.825 0.423 0.812 | 11 | 8.676 | +2.324 | 17.74 | 1.62 |
| Cr1 | 2 | 0.471 0.161 0.416 | 14 | 11.839 | +2.161 | 7.69 | 1.22 |
| Cr2 | 2 | 0.168 0.078 0.819 | 14 | 11.829 | +2.171 | 7.43 | 1.21 |
| Cr3 | 1 | 0.444 0.673 0.673 | 14 | 11.882 | +2.118 | 7.48 | 1.21 |
| O1 | 2 | 0.526 0.551 0.292 | 6 | 6.844 | -0.844 | 18.78 | 1.65 |
| O2 | 2 | 0.114 0.678 0.955 | 6 | 6.821 | -0.821 | 14.93 | 1.53 |
| O3 | 2 | 0.273 0.507 0.732 | 6 | 6.968 | -0.968 | 17.71 | 1.62 |
| O4 | 2 | 0.143 0.366 0.063 | 6 | 6.833 | -0.833 | 18.05 | 1.63 |
| O5 | 2 | 0.490 0.865 0.184 | 6 | 6.840 | -0.840 | 17.20 | 1.60 |
| O6 | 1 | 0.540 0.806 0.806 | 6 | 6.691 | -0.691 | 17.45 | 1.61 |
| O7 | 2 | 0.664 0.474 0.045 | 6 | 6.806 | -0.806 | 15.70 | 1.55 |
| O8 | 2 | 0.961 0.187 0.766 | 6 | 6.814 | -0.814 | 15.48 | 1.55 |
| O9 | 1 | 0.560 0.254 0.254 | 6 | 6.932 | -0.932 | 19.59 | 1.67 |
| O10 | 1 | 0.103 0.984 0.984 | 6 | 6.923 | -0.923 | 16.82 | 1.59 |
| O11 | 1 | 0.735 0.642 0.642 | 6 | 7.034 | -1.034 | 14.70 | 1.52 |

For an error bar the charges were found again in r²SCAN with lighter settings: 500 eV, a 3×2×2 mesh, a grid of 64×108×108 points and no rVV10.

```
* Integrated atomic properties
# Integrable properties 1 to 4
# Id   cp   ncp   Name  Z   mult     Volume            Pop             Lap          electrons
  1    1    1      O    8   --   1.26571474E+02  8.75042614E+00 -3.00760376E-01  6.83828802E+00
  2    2    2      O    8   --   1.00709258E+02  8.86287339E+00  1.32691442E-01  6.81518120E+00
  3    3    3      O    8   --   1.19011995E+02  8.94204850E+00  4.78817072E-02  6.96209166E+00
  4    4    4      O    8   --   1.21428849E+02  8.77985795E+00 -3.71935859E-02  6.82720739E+00
  5    5    4      O    8   --   1.21428849E+02  8.77985795E+00 -3.71935859E-02  6.82720739E+00
  6    6    2      O    8   --   1.00709258E+02  8.86287339E+00  1.32691442E-01  6.81518120E+00
  7    7    5      O    8   --   1.15907987E+02  8.78824302E+00  1.36630631E-01  6.83438596E+00
  8    8    6      O    8   --   1.17910484E+02  8.71614134E+00 -4.80084322E-01  6.68552889E+00
  9    9    7      O    8   --   1.05555347E+02  8.78555981E+00  5.00853547E-01  6.80051719E+00
  10   10   8      O    8   --   1.05067680E+02  8.76510332E+00  1.19071295E+00  6.80972256E+00
  11   11   7      O    8   --   1.05555347E+02  8.78555981E+00  5.00853547E-01  6.80051719E+00
  12   12   8      O    8   --   1.05067680E+02  8.76510332E+00  1.19071295E+00  6.80972256E+00
  13   13   3      O    8   --   1.19011995E+02  8.94204850E+00  4.78817072E-02  6.96209166E+00
  14   14   9      O    8   --   1.31976141E+02  8.83773893E+00  6.81995200E-01  6.92480929E+00
  15   15   1      O    8   --   1.26571474E+02  8.75042614E+00 -3.00760376E-01  6.83828802E+00
  16   16   5      O    8   --   1.15907987E+02  8.78824302E+00  1.36630631E-01  6.83438596E+00
  17   17   10     O    8   --   1.13283285E+02  8.85918165E+00  6.53577113E-02  6.91594254E+00
  18   18   11     O    8   --   9.91576643E+01  9.02757927E+00 -4.29685671E-01  7.02943386E+00
  19   19   12     Cr   24  --   5.23914187E+01  2.16067458E+01 -1.05081902E-02  1.18586709E+01
  20   20   13     Cr   24  --   5.05321141E+01  2.04453100E+01  1.44428849E-01  1.18487954E+01
  21   21   12     Cr   24  --   5.23914187E+01  2.16067458E+01 -1.05081902E-02  1.18586709E+01
  22   22   13     Cr   24  --   5.05321141E+01  2.04453100E+01  1.44428849E-01  1.18487954E+01
  23   23   14     Cr   24  --   5.08361071E+01  2.06634801E+01  2.99238171E-01  1.19036478E+01
  24   24   15     La   57  --   1.19842882E+02  5.27922190E+01 -1.87314752E+00  8.67545572E+00
  25   25   15     La   57  --   1.19842882E+02  5.27922190E+01 -1.87314752E+00  8.67545572E+00
------------------------------------------------------------------------------------------------
  Sum                            2.54720169E+03  3.69140895E+02  2.23066010E-12  1.99999994E+02
```

critic2 took 2.6 s, reading the grids included, with 16 threads (AMD EPYC).

Then they were found with those settings in the hybrid HSE06.

```
       N       E                     dE             d eps       ncg     rms          rms(c)
DAV:   1    -0.255588944493E+03   -0.25559E+03   -0.26761E+00  1976   0.354E+01    0.426E+00
DAV:   2    -0.255443443414E+03    0.14550E+00   -0.23387E+00  2888   0.223E+01    0.166E+00
DAV:   3    -0.255563906817E+03   -0.12046E+00   -0.44783E-01  3048   0.718E+00    0.228E+00
DAV:   4    -0.255529315905E+03    0.34591E-01   -0.71194E-02  2744   0.575E+00    0.160E+00
DAV:   5    -0.255536825243E+03   -0.75093E-02   -0.58310E-02  3072   0.223E+00    0.120E+00
DAV:   6    -0.255533835569E+03    0.29897E-02   -0.17896E-02  2672   0.252E+00    0.863E-01
DAV:   7    -0.255534206909E+03   -0.37134E-03   -0.52148E-03  2192   0.902E-01    0.669E-01
DAV:   8    -0.255533689241E+03    0.51767E-03   -0.70526E-04  1360   0.830E-01    0.511E-01
DAV:   9    -0.255533542538E+03    0.14670E-03   -0.60373E-04  1344   0.542E-01    0.386E-01
DAV:  10    -0.255533422054E+03    0.12048E-03   -0.39824E-04  1280   0.553E-01    0.287E-01
DAV:  11    -0.255533377761E+03    0.44293E-04   -0.40169E-04  1200   0.427E-01    0.218E-01
DAV:  12    -0.255533365403E+03    0.12357E-04   -0.36968E-04  1200   0.520E-01    0.166E-01
DAV:  13    -0.255533375609E+03   -0.10205E-04   -0.38111E-04  1152   0.418E-01    0.128E-01
DAV:  14    -0.255533397662E+03   -0.22054E-04   -0.35495E-04  1112   0.495E-01
   1 F= -.25553340E+03 E0= -.25553340E+03  d E =-.222859E-50
```

```
* Integrated atomic properties
# Integrable properties 1 to 4
# Id   cp   ncp   Name  Z   mult     Volume            Pop             Lap          electrons
  1    1    1      O    8   --   1.26525163E+02  8.76432559E+00 -3.22274853E-01  6.85200748E+00
  2    2    2      O    8   --   1.00746216E+02  8.87657044E+00  1.22641571E-01  6.82890478E+00
  3    3    3      O    8   --   1.19329674E+02  8.96236878E+00  2.77781632E-02  6.98227394E+00
  4    4    4      O    8   --   1.21497836E+02  8.79421600E+00 -3.87332328E-02  6.84132428E+00
  5    5    4      O    8   --   1.21497011E+02  8.79421482E+00 -3.87127467E-02  6.84132118E+00
  6    6    2      O    8   --   1.00745956E+02  8.87657140E+00  1.22631130E-01  6.82890456E+00
  7    7    5      O    8   --   1.16061838E+02  8.80347075E+00  1.51750659E-01  6.84955429E+00
  8    8    6      O    8   --   1.17793397E+02  8.72106360E+00 -4.45188154E-01  6.69059002E+00
  9    9    7      O    8   --   1.05588718E+02  8.79923747E+00  5.77058046E-01  6.81409321E+00
  10   10   8      O    8   --   1.05122181E+02  8.77952847E+00  1.10368156E+00  6.82418284E+00
  11   11   7      O    8   --   1.05588630E+02  8.79923818E+00  5.77125400E-01  6.81409379E+00
  12   12   8      O    8   --   1.05122069E+02  8.77953427E+00  1.10366253E+00  6.82419151E+00
  13   13   3      O    8   --   1.19329862E+02  8.96237278E+00  2.77982016E-02  6.98227944E+00
  14   14   9      O    8   --   1.32322385E+02  8.86422948E+00  6.97516913E-01  6.95036817E+00
  15   15   1      O    8   --   1.26525118E+02  8.76432470E+00 -3.22289798E-01  6.85200742E+00
  16   16   5      O    8   --   1.16061447E+02  8.80347301E+00  1.51727229E-01  6.84955122E+00
  17   17   10     O    8   --   1.13418423E+02  8.88630893E+00  6.31945612E-02  6.94234901E+00
  18   18   11     O    8   --   9.93832767E+01  9.05195474E+00 -4.15009736E-01  7.05351673E+00
  19   19   12     Cr   24  --   5.23140710E+01  2.15632845E+01 -6.88855033E-02  1.18148318E+01
  20   20   13     Cr   24  --   5.04804658E+01  2.04017558E+01  1.58758291E-01  1.18046313E+01
  21   21   12     Cr   24  --   5.23138778E+01  2.15632802E+01 -6.88532367E-02  1.18148319E+01
  22   22   13     Cr   24  --   5.04806223E+01  2.04017596E+01  1.58772701E-01  1.18046358E+01
  23   23   14     Cr   24  --   5.08060758E+01  2.06220388E+01  2.69611035E-01  1.18623272E+01
  24   24   15     La   57  --   1.18900776E+02  5.27529748E+01 -1.80643292E+00  8.63858018E+00
  25   25   15     La   57  --   1.18900535E+02  5.27529556E+01 -1.80645930E+00  8.63856516E+00
  26    --   --    ??   --  --   3.46070140E-01  7.80179373E-05  1.91314972E-02  7.73003339E-05
------------------------------------------------------------------------------------------------
  Sum                            2.54720169E+03  3.69141131E+02 -2.90561672E-12  1.99999995E+02
```

The error bar is the root of the sum of the squares of the two changes in each element's mean. It covers the settings and the choice between these two functionals, and not the choice of how to divide space.

| Element | First run (e) | Lighter settings (e) | HSE06 (e) | ± |
| --- | --- | --- | --- | --- |
| La | +2.324 | +2.325 | +2.361 | 0.037 |
| Cr | +2.156 | +2.136 | +2.180 | 0.048 |
| O | -0.857 | -0.852 | -0.868 | 0.017 |

Hirshfeld's rule divides space otherwise. It shares the density at each point among the atoms in proportion to their free, neutral densities, and usually gives smaller charges. Here it was applied to the smooth valence density of the first run.

```
* Integrated atomic properties
# Integrable properties 1 to 4
# Id   cp   ncp   Name  Z   mult     Volume            Pop             Lap          electrons
  1    1    1      O    8   --   7.52815290E+01  8.22611634E+00 -1.55336390E+00  6.27279835E+00
  2    2    2      O    8   --   6.74876711E+01  8.29046860E+00 -1.53906553E+00  6.25965276E+00
  3    3    3      O    8   --   6.92589813E+01  8.34111503E+00 -1.82955941E+00  6.30058309E+00
  4    4    4      O    8   --   7.59538324E+01  8.26642470E+00 -1.52929947E+00  6.26862731E+00
  5    5    4      O    8   --   7.59538324E+01  8.26642470E+00 -1.52929947E+00  6.26862731E+00
  6    6    2      O    8   --   6.74876711E+01  8.29046860E+00 -1.53906553E+00  6.25965276E+00
  7    7    5      O    8   --   7.34497780E+01  8.23660446E+00 -1.54302959E+00  6.27121122E+00
  8    8    6      O    8   --   8.07931043E+01  8.31407933E+00 -1.13545681E+00  6.23665599E+00
  9    9    7      O    8   --   6.90827587E+01  8.25056692E+00 -1.50715093E+00  6.25200971E+00
  10   10   8      O    8   --   6.86965842E+01  8.36756498E+00 -1.52491266E+00  6.25817305E+00
  11   11   7      O    8   --   6.90827587E+01  8.25056692E+00 -1.50715093E+00  6.25200971E+00
  12   12   8      O    8   --   6.86965842E+01  8.36756498E+00 -1.52491266E+00  6.25817305E+00
  13   13   3      O    8   --   6.92589813E+01  8.34111503E+00 -1.82955941E+00  6.30058309E+00
  14   14   9      O    8   --   7.75510220E+01  8.25984213E+00 -1.54497653E+00  6.30696281E+00
  15   15   1      O    8   --   7.52815290E+01  8.22611634E+00 -1.55336390E+00  6.27279835E+00
  16   16   5      O    8   --   7.34497780E+01  8.23660446E+00 -1.54302959E+00  6.27121122E+00
  17   17   10     O    8   --   7.25292156E+01  8.38312451E+00 -1.54480781E+00  6.30259364E+00
  18   18   11     O    8   --   6.23644171E+01  8.37411185E+00 -2.00139978E+00  6.32139232E+00
  19   19   12     Cr   24  --   1.57686687E+02  2.24393059E+01  3.05673321E+00  1.32234746E+01
  20   20   13     Cr   24  --   1.42087397E+02  2.30106564E+01  3.13351288E+00  1.32264228E+01
  21   21   12     Cr   24  --   1.57686687E+02  2.24393059E+01  3.05673321E+00  1.32234746E+01
  22   22   13     Cr   24  --   1.42087397E+02  2.30106564E+01  3.13351288E+00  1.32264228E+01
  23   23   14     Cr   24  --   1.31014190E+02  2.30791738E+01  2.83838046E+00  1.32646606E+01
  24   24   15     La   57  --   2.62489653E+02  1.06215506E+02  6.53026564E+00  1.04509165E+01
  25   25   15     La   57  --   2.62489653E+02  1.06215506E+02  6.53026565E+00  1.04509165E+01
------------------------------------------------------------------------------------------------
  Sum                            2.54720169E+03  4.75698989E+02  7.19902626E-09  2.00000004E+02
```

critic2 took 11.0 s, reading the grids included, with 16 threads (AMD EPYC).

| Element | Valence | Mean N | Hirshfeld charge (e) | Bader charge (e) |
| --- | --- | --- | --- | --- |
| La | 11 | 10.451 | +0.549 | +2.324 |
| Cr | 14 | 13.233 | +0.767 | +2.156 |
| O | 6 | 6.274 | -0.274 | -0.857 |

The nominal charges are oxidation states that were assumed with the composition, and not calculated, so they need not be this structure's. Against them the mean Bader charges are La +2.32 for +3 (77%), Cr +2.16 for +6 (36%) and O -0.86 for -2 (43%).

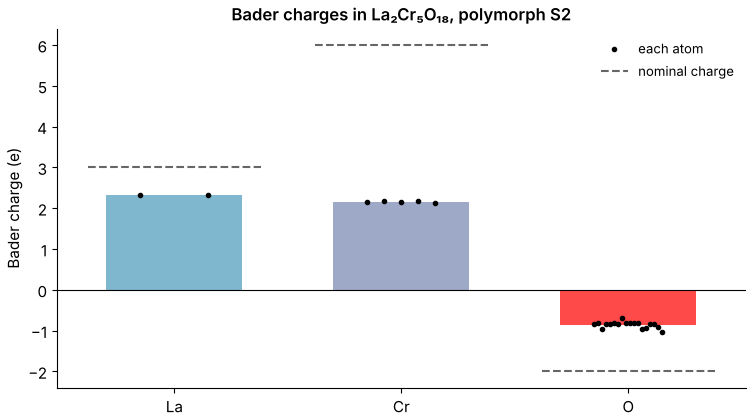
The Bader charge of each atom (dots) and each element's mean (bars), with the assumed nominal charges (dashed).

Neighbours are pairs with no third atom in the sphere that they span, and within 1.2 times either atom's nearest distance, with each distance scaled by the two covalent radii. A contact with under a fifth of the density of the densest one between the same elements is left out, as is one whose line dips twice. Along each pair's straight line the density of all electrons was interpolated, and its least value found. That lies close to the bond critical point of an unbent bond. It is low where closed shells touch, and higher where electrons are shared. Its place divides the distance into two radii.

| Pair | Distance (Å) | In the cell | Least density (e/Å³) | First radius (Å) | Second radius (Å) |
| --- | --- | --- | --- | --- | --- |
| Cr3–O6 | 1.576 | 1 | 1.956 | 0.82 | 0.76 |
| Cr1–O7 | 1.601 | 2 | 1.800 | 0.83 | 0.77 |
| Cr2–O8 | 1.603 | 2 | 1.789 | 0.83 | 0.77 |
| Cr2–O2 | 1.606 | 2 | 1.774 | 0.84 | 0.77 |
| Cr2–O5 | 1.611 | 2 | 1.750 | 0.84 | 0.77 |
| Cr1–O4 | 1.612 | 2 | 1.752 | 0.84 | 0.77 |
| Cr1–O1 | 1.615 | 2 | 1.732 | 0.84 | 0.78 |
| Cr3–O3 | 1.656 | 2 | 1.552 | 0.84 | 0.81 |
| Cr3–O11 | 1.689 | 1 | 1.420 | 0.86 | 0.83 |
| Cr2–O10 | 1.741 | 2 | 1.190 | 0.89 | 0.85 |
| Cr1–O9 | 1.750 | 2 | 1.169 | 0.89 | 0.86 |
| La–O8 | 2.463 | 2 | 0.339 | 1.35 | 1.11 |
| La–O5 | 2.467 | 2 | 0.339 | 1.36 | 1.11 |
| La–O3 | 2.505 | 2 | 0.316 | 1.35 | 1.15 |
| La–O11 | 2.511 | 2 | 0.320 | 1.36 | 1.16 |
| La–O2 | 2.511 | 2 | 0.304 | 1.38 | 1.13 |
| La–O4 | 2.514 | 2 | 0.304 | 1.36 | 1.16 |
| La–O1 | 2.525 | 2 | 0.296 | 1.36 | 1.16 |
| La–O7 | 2.533 | 2 | 0.285 | 1.37 | 1.17 |

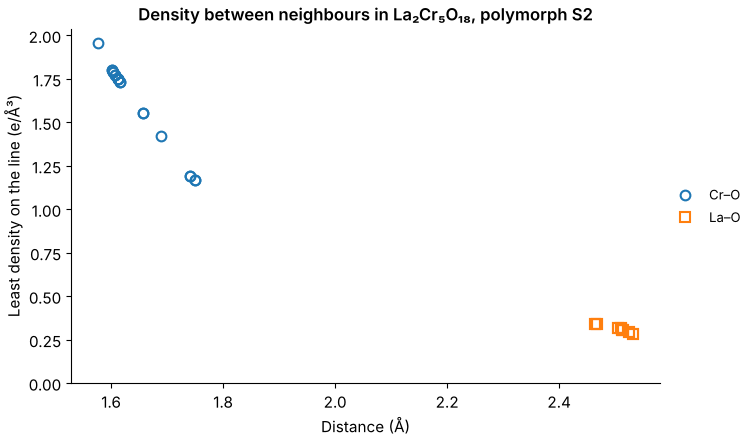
The least electron density on the straight line between each pair of neighbours, against their distance.

This is the density in e/Å³ along the densest contact of each pair of elements, against the share of the way from the first atom to the second.

| Share | Cr–O, 1.58 Å | La–O, 2.46 Å |
| --- | --- | --- |
| 0.15 | 28.4 | 35.3 |
| 0.20 | 16.3 | 10.7 |
| 0.25 | 12.2 | 4.01 |
| 0.30 | 8.07 | 2.28 |
| 0.35 | 5.05 | 1.45 |
| 0.40 | 3.24 | 0.899 |
| 0.45 | 2.33 | 0.561 |
| 0.50 | 1.98 | 0.386 |
| 0.55 | 2.01 | 0.339 |
| 0.60 | 2.33 | 0.405 |
| 0.65 | 2.9 | 0.601 |
| 0.70 | 3.75 | 1.01 |
| 0.75 | 4.86 | 1.78 |
| 0.80 | 6.18 | 3.12 |
| 0.85 | 8.64 | 5.16 |

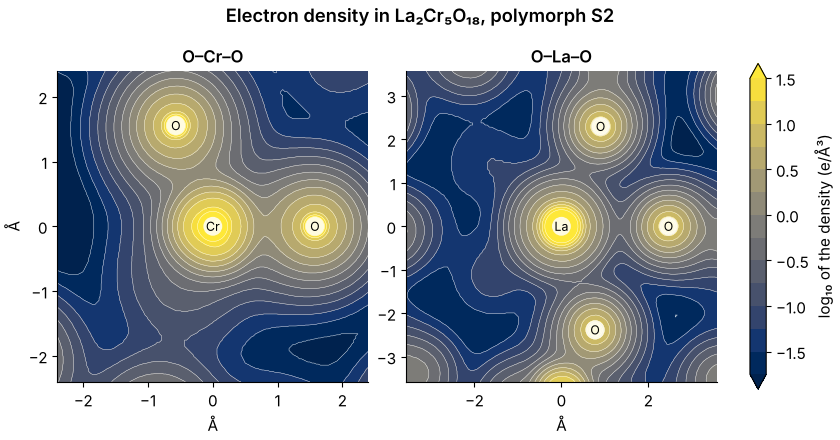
The density of all electrons in planes through O–Cr–O and O–La–O, with contours a quarter of a decade apart. Atoms within 0.35 Å of a plane are labelled.

The electron localisation function, ELF, is near 1 where electrons pair, 0.5 in a uniform gas, and near 0 between closed shells. It was found from the smooth valence orbitals on a grid of 32×54×54 points, so it is only qualitative near a nucleus, and means nothing inside the cores. These are its values along the same lines.

| Share | Cr–O | La–O |
| --- | --- | --- |
| 0.25 | 0.67 | 0.87 |
| 0.30 | 0.65 | 0.90 |
| 0.35 | 0.56 | 0.88 |
| 0.40 | 0.43 | 0.77 |
| 0.45 | 0.34 | 0.49 |
| 0.50 | 0.34 | 0.21 |
| 0.55 | 0.47 | 0.14 |
| 0.60 | 0.64 | 0.29 |
| 0.65 | 0.74 | 0.59 |
| 0.70 | 0.76 | 0.81 |
| 0.75 | 0.71 | 0.86 |

| Pair | Mean ELF where the density is least |
| --- | --- |
| Cr–O | 0.35 |
| La–O | 0.13 |

Its maxima above 0.6 that lie over 0.45 Å from every nucleus mark bonding pairs, lone pairs, or the closed outer shell of an anion or a cation. One this close to a heavy atom can lie inside its core. In a void with almost no density the function is unreliable. Those over 0.5 Å beyond the nearest atom's covalent radius aren't listed. This is the highest beside each site.

| Nearest site | ELF | Fractional position | Distance (Å) | Next nearest | Its distance (Å) |
| --- | --- | --- | --- | --- | --- |
| La | 0.91 | 0.688 0.796 0.444 | 0.75 | O11 | 2.21 |
| O6 | 0.88 | 0.562 0.852 0.852 | 0.56 | Cr3 | 2.13 |
| O9 | 0.87 | 0.625 0.222 0.222 | 0.62 | Cr1 | 2.09 |
| O1 | 0.87 | 0.469 0.333 0.574 | 0.60 | Cr1 | 2.12 |
| O10 | 0.87 | 0.094 0.037 0.019 | 0.59 | Cr2 | 1.93 |
| O2 | 0.87 | 0.188 0.648 0.926 | 0.63 | Cr2 | 2.11 |
| O8 | 0.87 | 0.844 0.167 0.722 | 0.60 | Cr2 | 2.01 |
| O3 | 0.86 | 0.250 0.500 0.796 | 0.61 | Cr3 | 2.06 |
| O7 | 0.86 | 0.781 0.056 0.519 | 0.61 | Cr1 | 2.06 |
| O4 | 0.86 | 0.062 0.000 0.352 | 0.59 | La | 1.99 |
| O11 | 0.86 | 0.844 0.685 0.667 | 0.57 | Cr3 | 2.04 |
| O5 | 0.86 | 0.594 0.185 0.852 | 0.57 | Cr2 | 2.07 |
| Cr2 | 0.78 | 0.219 0.833 0.037 | 0.50 | O2 | 1.48 |
| Cr1 | 0.78 | 0.469 0.370 0.130 | 0.50 | O7 | 1.51 |
| Cr3 | 0.78 | 0.406 0.630 0.630 | 0.51 | O3 | 1.54 |

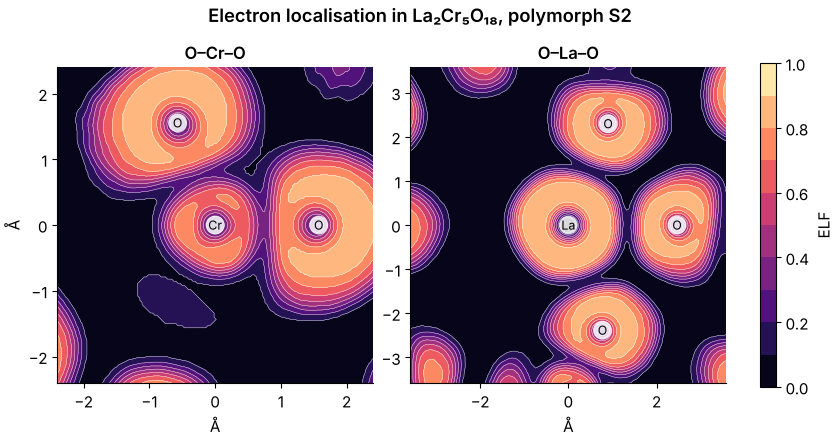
The electron localisation function of the valence electrons in planes through O–Cr–O and O–La–O. Atoms within 0.35 Å of a plane are labelled, and values inside their cores mean nothing. Any specks or ragged edges where the density is low are numerical noise.

VASP averages an electron's electrostatic energy in the smooth density over a small sphere round each nucleus. Between atoms of one element, a lower energy tends to bind the core electrons more tightly. It isn't a core level, which also feels exchange and correlation, and the true shape of the atom's own shells inside its sphere. So calculated core levels can split by more or less. These are VASP's values in eV, with the atoms in order of atomic number.

```
 average (electrostatic) potential at core
       1-121.8541       2-121.8528       3-121.4591       4-121.8768       5-121.8768
       6-121.8528       7-121.8275       8-121.5621       9-121.9610      10-121.8970
      11-121.9610      12-121.8970      13-121.4591      14-122.2517      15-121.8541
      16-121.8275      17-122.1948      18-121.5043      19-103.5903      20-103.5531
      21-103.5903      22-103.5531      23-103.1540      24-134.5983      25-134.5983
```

| Site | Energy at the core (eV) | Below the element's mean (eV) | Madelung potential of the Bader charges (V) | Of the nominal charges (V) |
| --- | --- | --- | --- | --- |
| La | -134.598 | 0.00 | -19.41 | -31.45 |
| Cr1 | -103.590 | +0.10 | -24.32 | -61.85 |
| Cr2 | -103.553 | +0.06 | -24.68 | -63.02 |
| Cr3 | -103.154 | -0.33 | -23.93 | -63.55 |
| O1 | -121.854 | +0.02 | +11.64 | +28.77 |
| O2 | -121.853 | +0.02 | +11.40 | +28.39 |
| O3 | -121.459 | -0.37 | +12.88 | +27.05 |
| O4 | -121.877 | +0.05 | +11.27 | +28.46 |
| O5 | -121.828 | 0.00 | +11.33 | +27.88 |
| O6 | -121.562 | -0.27 | +8.85 | +28.29 |
| O7 | -121.961 | +0.13 | +11.10 | +27.68 |
| O8 | -121.897 | +0.07 | +11.03 | +26.89 |
| O9 | -122.252 | +0.42 | +13.56 | +38.17 |
| O10 | -122.195 | +0.36 | +13.31 | +37.30 |
| O11 | -121.504 | -0.33 | +14.29 | +28.16 |

The Madelung potentials are Ewald sums over point charges at the other nuclei. A higher one binds electrons more tightly, but it leaves out the atom's own charge and the shapes of its neighbours, so it need not follow small shifts. Their energy, E = ½ Σ qV, is -10.72 eV per atom with the Bader charges and -62.26 with the nominal ones.
